# Valence photoemission: SrLi2ThO4, polymorph F1

The nominal charges in SrLi2ThO4 are Sr +2, Li +1, Th +4 and O -2.

An X-ray ejects a valence electron from close to a nucleus, where its orbital is much as in the free atom. So the spectrum is the density of filled states, with each element's s, p, d and f parts weighted by that atomic shell's cross-section: I(E) = Σ (σ/s) × D(E), with s the share that is explained below. The weights fall at different rates as the photons harden, so two photon energies tell the orbitals apart.

The states are from r²SCAN, at a cutoff of 500 eV, on the structure that r²SCAN+rVV10 relaxed, and are repeated in LAK, a meta-GGA of another design, for an error bar. Their energies are Kohn–Sham levels, which put localised bands at too small a binding energy. Spin–orbit splitting, satellites, lifetimes and the angle of emission are left out. Spectra are broadened to 0.6 eV at half height.

A cross-section is for a whole electron, while D(E) counts only the part of each state that lies inside the atoms' spheres. So each cross-section is divided by the share of the free atom's orbital that lies inside the same sphere. That is rough where the share is small, as for a cation's empty outer shells.

Nothing bound by more than 34 eV is shown, nor these shells, which lie near that limit or are frozen in the core: Th 6s.

Ordering of polymorph F1: F1-1, P-1, 16 atoms, standing for orderings with 100% of the polymorph's weight at 300 K.

For reference, ThO2, Li2O and SrO are relaxed in the same way and put through the same calculation. They made up the lowest mixture of competing phases at 0 K in the learned potential of the structure search. DFT may favour another mixture, so a sample that split could hold other phases, with other spectra.

The cross-sections are calculated for free atoms in their ground configurations, in the Hartree–Fock–Slater model, without relativity. For each electron of a shell l they are σ = (4π²αω/3)[l R(l − 1)² + (l + 1) R(l + 1)²]/(2l + 1), with R the radial dipole integral to the continuum. Each orbital is given the cross-section of the element's outermost shell of that kind. Where the filled s or p shell beneath is in the valence too, states within 6 eV of that deep band's peak are given the deep shell's cross-section instead. A d or f part with no such shell in the valence is mostly the neighbours' tails, and gets no weight.

| Shell | Level in the free atom (eV) | Barns per electron at 1.5 keV | Barns per electron at 6 keV | Radius set for the sphere (Å) | Share inside it |
| --- | --- | --- | --- | --- | --- |
| Li 2s | -5.5 | 10.7 | 0.123 | 1.28 | 0.203 |
| Li 2p | -3.5 | 0.0302 | 0.0000921 | 1.28 | 0.132 |
| O 2s | -29.2 | 934 | 18.3 | 0.85 | 0.85 |
| O 2p | -14.2 | 63.5 | 0.31 | 0.85 | 0.778 |
| Sr 5s | -5.0 | 171 | 10.7 | 1.45 | 0.14 |
| Sr 4s | -45.0 | 1970 | 124 | 1.45 | 0.99 |
| Sr 5p | -2.9 | 72.1 | 2.2 | 1.45 | 0.0359 |
| Sr 4p | -27.7 | 1700 | 52.2 | 1.45 | 0.968 |
| Sr 4d | -4.0 | 280 | 2.1 | 1.45 | 0.616 |
| Th 7s | -5.0 | 176 | 13.6 | 1.45 | 0.0904 |
| Th 7p | -2.9 | 80.9 | 6.14 | 1.45 | 0.0312 |
| Th 6p | -26.8 | 1330 | 101 | 1.45 | 0.913 |
| Th 6d | -7.0 | 811 | 38.4 | 1.45 | 0.605 |
| Th 5f | -16.8 | 3710 | 44.3 | 1.45 | 0.982 |

## SrLi2ThO4, polymorph F1, ordering F1-1

In r²SCAN, on a 5×5×5 mesh, the highest filled level is at 3.5758 eV. The settings and the last cycles are below, and then, as a sample of VASP's projections, those of the highest filled band at the first k-point. The atoms are 4 Li, 8 O, 2 Sr, 2 Th, in that order.

```
ENCUT = 500
ISMEAR = 0
SIGMA = 0.03
METAGGA = R2SCAN
LORBIT = 1
RWIGS = 1.28 0.85 1.45 1.45

       N       E                     dE             d eps       ncg     rms          rms(c)
DAV:   7    -0.299848694183E+03    0.11808E-04   -0.52335E-04 13556   0.144E-01    0.568E-02
DAV:   8    -0.299848681621E+03    0.12562E-04   -0.67890E-05  9604   0.734E-02
   1 F= -.29984868E+03 E0= -.29984868E+03  d E =-.215263E-40

band    52 # energy    3.57578389 # occ.  2.00000000
ion      s     py     pz     px    dxy    dyz    dz2    dxz  x2-y2  fy3x2   fxyz   fyz2    fz3   fxz2   fzx2    fx3    tot
    1  0.000  0.000  0.000  0.000  0.000  0.000  0.000  0.000  0.000  0.000  0.000  0.000  0.000  0.000  0.000  0.000  0.001
    2  0.000  0.000  0.000  0.000  0.000  0.000  0.000  0.000  0.000  0.000  0.000  0.000  0.000  0.000  0.000  0.000  0.001
    3  0.000  0.000  0.000  0.000  0.001  0.001  0.000  0.000  0.000  0.000  0.000  0.000  0.000  0.000  0.001  0.001  0.003
    4  0.000  0.000  0.000  0.000  0.001  0.001  0.000  0.000  0.000  0.000  0.000  0.000  0.000  0.000  0.001  0.001  0.003
    5  0.000  0.110  0.000  0.036  0.000  0.000  0.000  0.000  0.000  0.000  0.000  0.000  0.000  0.000  0.000  0.000  0.146
    6  0.000  0.040  0.003  0.000  0.000  0.000  0.000  0.000  0.000  0.000  0.000  0.000  0.000  0.000  0.000  0.000  0.042
    7  0.000  0.001  0.000  0.006  0.000  0.000  0.000  0.000  0.000  0.000  0.000  0.000  0.000  0.000  0.000  0.000  0.006
    8  0.000  0.083  0.007  0.044  0.000  0.000  0.000  0.000  0.000  0.000  0.000  0.000  0.000  0.000  0.000  0.000  0.135
    9  0.000  0.083  0.007  0.044  0.000  0.000  0.000  0.000  0.000  0.000  0.000  0.000  0.000  0.000  0.000  0.000  0.135
   10  0.000  0.001  0.000  0.006  0.000  0.000  0.000  0.000  0.000  0.000  0.000  0.000  0.000  0.000  0.000  0.000  0.006
   11  0.000  0.040  0.003  0.000  0.000  0.000  0.000  0.000  0.000  0.000  0.000  0.000  0.000  0.000  0.000  0.000  0.042
   12  0.000  0.110  0.000  0.036  0.000  0.000  0.000  0.000  0.000  0.000  0.000  0.000  0.000  0.000  0.000  0.000  0.146
   13  0.000  0.000  0.000  0.000  0.000  0.000  0.000  0.000  0.000  0.000  0.000  0.000  0.000  0.000  0.000  0.000  0.001
   14  0.000  0.000  0.000  0.000  0.000  0.000  0.000  0.000  0.000  0.000  0.000  0.000  0.000  0.000  0.000  0.000  0.001
   15  0.000  0.015  0.000  0.003  0.003  0.000  0.001  0.000  0.000  0.001  0.000  0.002  0.002  0.000  0.003  0.008  0.039
   16  0.000  0.015  0.000  0.003  0.003  0.000  0.001  0.000  0.000  0.001  0.000  0.002  0.002  0.000  0.003  0.008  0.039
tot    0.001  0.496  0.021  0.180  0.008  0.001  0.002  0.001  0.001  0.003  0.001  0.004  0.004  0.000  0.007  0.018  0.747
```

In LAK, on a 5×5×5 mesh, the highest filled level is at 3.7567 eV. The settings and the last cycles are below, and then, as a sample of VASP's projections, those of the highest filled band at the first k-point. The atoms are 4 Li, 8 O, 2 Sr, 2 Th, in that order.

```
ENCUT = 500
ISMEAR = 0
SIGMA = 0.03
METAGGA = LAK
LORBIT = 1
RWIGS = 1.28 0.85 1.45 1.45

       N       E                     dE             d eps       ncg     rms          rms(c)
DAV:  10     0.298060163811E+02    0.44227E-04   -0.10697E-04 10684   0.793E-02    0.204E-01
DAV:  11     0.298060236268E+02    0.72457E-05   -0.17983E-05  6548   0.369E-02
   1 F= 0.29806024E+02 E0= 0.29806024E+02  d E =-.118352E-37

band    52 # energy    3.75669385 # occ.  2.00000000
ion      s     py     pz     px    dxy    dyz    dz2    dxz  x2-y2  fy3x2   fxyz   fyz2    fz3   fxz2   fzx2    fx3    tot
    1  0.000  0.000  0.000  0.000  0.000  0.000  0.000  0.000  0.000  0.000  0.000  0.000  0.000  0.000  0.000  0.000  0.001
    2  0.000  0.000  0.000  0.000  0.000  0.000  0.000  0.000  0.000  0.000  0.000  0.000  0.000  0.000  0.000  0.000  0.001
    3  0.000  0.000  0.000  0.000  0.001  0.001  0.000  0.000  0.000  0.000  0.000  0.000  0.000  0.000  0.001  0.001  0.003
    4  0.000  0.000  0.000  0.000  0.001  0.001  0.000  0.000  0.000  0.000  0.000  0.000  0.000  0.000  0.001  0.001  0.003
    5  0.000  0.109  0.000  0.037  0.000  0.000  0.000  0.000  0.000  0.000  0.000  0.000  0.000  0.000  0.000  0.000  0.146
    6  0.000  0.038  0.003  0.000  0.000  0.000  0.000  0.000  0.000  0.000  0.000  0.000  0.000  0.000  0.000  0.000  0.041
    7  0.000  0.000  0.000  0.005  0.000  0.000  0.000  0.000  0.000  0.000  0.000  0.000  0.000  0.000  0.000  0.000  0.006
    8  0.000  0.083  0.007  0.044  0.000  0.000  0.000  0.000  0.000  0.000  0.000  0.000  0.000  0.000  0.000  0.000  0.135
    9  0.000  0.083  0.007  0.044  0.000  0.000  0.000  0.000  0.000  0.000  0.000  0.000  0.000  0.000  0.000  0.000  0.135
   10  0.000  0.000  0.000  0.005  0.000  0.000  0.000  0.000  0.000  0.000  0.000  0.000  0.000  0.000  0.000  0.000  0.006
   11  0.000  0.038  0.003  0.000  0.000  0.000  0.000  0.000  0.000  0.000  0.000  0.000  0.000  0.000  0.000  0.000  0.041
   12  0.000  0.109  0.000  0.037  0.000  0.000  0.000  0.000  0.000  0.000  0.000  0.000  0.000  0.000  0.000  0.000  0.146
   13  0.000  0.000  0.000  0.000  0.000  0.000  0.000  0.000  0.000  0.000  0.000  0.000  0.000  0.000  0.000  0.000  0.001
   14  0.000  0.000  0.000  0.000  0.000  0.000  0.000  0.000  0.000  0.000  0.000  0.000  0.000  0.000  0.000  0.000  0.001
   15  0.000  0.015  0.000  0.004  0.003  0.000  0.001  0.000  0.000  0.001  0.000  0.002  0.002  0.000  0.003  0.008  0.039
   16  0.000  0.015  0.000  0.004  0.003  0.000  0.001  0.000  0.000  0.001  0.000  0.002  0.002  0.000  0.003  0.008  0.039
tot    0.001  0.493  0.021  0.181  0.008  0.001  0.002  0.001  0.001  0.003  0.001  0.004  0.004  0.000  0.007  0.018  0.745
```

The filled states of r²SCAN, per eV and atom, summed from VASP's projections with a Gaussian of standard deviation 0.15 eV, and the two spectra in barns per eV and atom, are below. Rows with next to no filled states are left out.

| Binding energy (eV) | Li s | Li p | Li d | Li f | O s | O p | Sr s | Sr p | Sr d | Th s | Th p | Th d | Th f | At 1.5 keV | At 6 keV |
| --- | --- | --- | --- | --- | --- | --- | --- | --- | --- | --- | --- | --- | --- | --- | --- |
| -0.4 | 0.000 | 0.000 | 0.000 | 0.000 | 0.000 | 0.000 | 0.000 | 0.000 | 0.000 | 0.000 | 0.000 | 0.000 | 0.000 | 4.75 | 0.174 |
| -0.2 | 0.000 | 0.000 | 0.000 | 0.000 | 0.000 | 0.012 | 0.000 | 0.000 | 0.000 | 0.000 | 0.001 | 0.000 | 0.001 | 21.8 | 0.807 |
| 0.0 | 0.000 | 0.001 | 0.001 | 0.000 | 0.000 | 0.097 | 0.000 | 0.000 | 0.001 | 0.000 | 0.006 | 0.001 | 0.004 | 64.4 | 2.4 |
| 0.2 | 0.001 | 0.003 | 0.004 | 0.002 | 0.000 | 0.299 | 0.000 | 0.002 | 0.003 | 0.000 | 0.021 | 0.002 | 0.012 | 130 | 4.81 |
| 0.4 | 0.001 | 0.007 | 0.008 | 0.003 | 0.001 | 0.496 | 0.000 | 0.005 | 0.006 | 0.000 | 0.031 | 0.004 | 0.019 | 196 | 6.96 |
| 0.6 | 0.002 | 0.011 | 0.012 | 0.004 | 0.001 | 0.602 | 0.001 | 0.006 | 0.008 | 0.000 | 0.031 | 0.006 | 0.025 | 240 | 8.03 |
| 0.8 | 0.003 | 0.019 | 0.015 | 0.004 | 0.001 | 0.665 | 0.001 | 0.007 | 0.011 | 0.001 | 0.029 | 0.008 | 0.029 | 258 | 8.08 |
| 1.0 | 0.004 | 0.030 | 0.017 | 0.005 | 0.001 | 0.697 | 0.001 | 0.008 | 0.013 | 0.001 | 0.024 | 0.011 | 0.026 | 255 | 7.49 |
| 1.2 | 0.006 | 0.043 | 0.017 | 0.004 | 0.001 | 0.703 | 0.002 | 0.009 | 0.013 | 0.001 | 0.017 | 0.014 | 0.024 | 242 | 6.73 |
| 1.4 | 0.008 | 0.048 | 0.015 | 0.004 | 0.002 | 0.670 | 0.002 | 0.009 | 0.013 | 0.001 | 0.014 | 0.016 | 0.023 | 230 | 6.16 |
| 1.6 | 0.010 | 0.045 | 0.012 | 0.003 | 0.002 | 0.618 | 0.002 | 0.008 | 0.012 | 0.002 | 0.012 | 0.019 | 0.022 | 221 | 5.88 |
| 1.8 | 0.013 | 0.039 | 0.010 | 0.003 | 0.002 | 0.589 | 0.002 | 0.007 | 0.012 | 0.003 | 0.009 | 0.024 | 0.021 | 213 | 5.76 |
| 2.0 | 0.017 | 0.034 | 0.008 | 0.003 | 0.002 | 0.560 | 0.003 | 0.006 | 0.011 | 0.004 | 0.008 | 0.029 | 0.018 | 200 | 5.65 |
| 2.2 | 0.018 | 0.028 | 0.006 | 0.003 | 0.002 | 0.482 | 0.002 | 0.005 | 0.010 | 0.004 | 0.007 | 0.031 | 0.014 | 183 | 5.47 |
| 2.4 | 0.017 | 0.023 | 0.005 | 0.002 | 0.002 | 0.425 | 0.002 | 0.005 | 0.008 | 0.005 | 0.006 | 0.035 | 0.009 | 167 | 5.35 |
| 2.6 | 0.018 | 0.023 | 0.005 | 0.002 | 0.002 | 0.418 | 0.002 | 0.006 | 0.008 | 0.005 | 0.005 | 0.040 | 0.007 | 156 | 5.27 |
| 2.8 | 0.022 | 0.023 | 0.004 | 0.002 | 0.002 | 0.403 | 0.003 | 0.006 | 0.007 | 0.005 | 0.004 | 0.041 | 0.005 | 141 | 4.93 |
| 3.0 | 0.023 | 0.021 | 0.003 | 0.002 | 0.001 | 0.335 | 0.003 | 0.004 | 0.006 | 0.004 | 0.003 | 0.037 | 0.003 | 115 | 4.07 |
| 3.2 | 0.017 | 0.014 | 0.002 | 0.001 | 0.001 | 0.220 | 0.003 | 0.002 | 0.004 | 0.002 | 0.001 | 0.025 | 0.002 | 77.5 | 2.77 |
| 3.4 | 0.008 | 0.005 | 0.001 | 0.000 | 0.000 | 0.083 | 0.002 | 0.001 | 0.001 | 0.001 | 0.000 | 0.010 | 0.001 | 39.6 | 1.42 |
| 3.6 | 0.001 | 0.001 | 0.000 | 0.000 | 0.000 | 0.011 | 0.000 | 0.000 | 0.000 | 0.000 | 0.000 | 0.001 | 0.000 | 14 | 0.505 |
| 3.8 | 0.000 | 0.000 | 0.000 | 0.000 | 0.000 | 0.000 | 0.000 | 0.000 | 0.000 | 0.000 | 0.000 | 0.000 | 0.000 | 3.19 | 0.115 |
| 12.4 | 0.000 | 0.000 | 0.000 | 0.000 | 0.001 | 0.000 | 0.000 | 0.000 | 0.000 | 0.000 | 0.001 | 0.000 | 0.000 | 32.1 | 1.81 |
| 12.6 | 0.000 | 0.000 | 0.000 | 0.000 | 0.014 | 0.000 | 0.000 | 0.003 | 0.000 | 0.000 | 0.024 | 0.000 | 0.000 | 111 | 6.3 |
| 12.8 | 0.000 | 0.001 | 0.000 | 0.000 | 0.062 | 0.002 | 0.000 | 0.013 | 0.000 | 0.000 | 0.113 | 0.000 | 0.000 | 243 | 13.8 |
| 13.0 | 0.000 | 0.001 | 0.001 | 0.000 | 0.096 | 0.004 | 0.000 | 0.020 | 0.000 | 0.000 | 0.179 | 0.000 | 0.000 | 378 | 21.6 |
| 13.2 | 0.001 | 0.002 | 0.001 | 0.001 | 0.111 | 0.005 | 0.000 | 0.027 | 0.000 | 0.000 | 0.215 | 0.001 | 0.000 | 480 | 27.4 |
| 13.4 | 0.001 | 0.002 | 0.002 | 0.001 | 0.137 | 0.007 | 0.000 | 0.038 | 0.000 | 0.000 | 0.269 | 0.001 | 0.001 | 521 | 29.7 |
| 13.6 | 0.001 | 0.002 | 0.001 | 0.001 | 0.101 | 0.005 | 0.000 | 0.033 | 0.000 | 0.000 | 0.206 | 0.001 | 0.000 | 489 | 27.8 |
| 13.8 | 0.001 | 0.001 | 0.001 | 0.000 | 0.075 | 0.005 | 0.000 | 0.040 | 0.000 | 0.000 | 0.172 | 0.001 | 0.000 | 447 | 25.2 |
| 14.0 | 0.001 | 0.001 | 0.001 | 0.000 | 0.072 | 0.005 | 0.000 | 0.054 | 0.000 | 0.000 | 0.186 | 0.001 | 0.000 | 442 | 24.3 |
| 14.2 | 0.000 | 0.001 | 0.001 | 0.000 | 0.061 | 0.005 | 0.000 | 0.068 | 0.000 | 0.000 | 0.165 | 0.001 | 0.000 | 486 | 24.9 |
| 14.4 | 0.000 | 0.001 | 0.001 | 0.000 | 0.049 | 0.004 | 0.000 | 0.136 | 0.000 | 0.000 | 0.136 | 0.001 | 0.000 | 665 | 29.5 |
| 14.6 | 0.000 | 0.001 | 0.001 | 0.000 | 0.049 | 0.006 | 0.000 | 0.393 | 0.000 | 0.000 | 0.129 | 0.001 | 0.000 | 1060 | 42 |
| 14.8 | 0.000 | 0.001 | 0.001 | 0.000 | 0.046 | 0.010 | 0.000 | 0.817 | 0.000 | 0.000 | 0.181 | 0.001 | 0.000 | 1500 | 57.1 |
| 15.0 | 0.000 | 0.002 | 0.001 | 0.000 | 0.028 | 0.013 | 0.000 | 0.951 | 0.000 | 0.000 | 0.234 | 0.000 | 0.000 | 1550 | 59.1 |
| 15.2 | 0.000 | 0.001 | 0.000 | 0.000 | 0.011 | 0.009 | 0.000 | 0.494 | 0.000 | 0.000 | 0.144 | 0.000 | 0.000 | 1080 | 41.5 |
| 15.4 | 0.000 | 0.000 | 0.000 | 0.000 | 0.002 | 0.002 | 0.000 | 0.090 | 0.000 | 0.000 | 0.030 | 0.000 | 0.000 | 476 | 18.6 |
| 15.6 | 0.000 | 0.000 | 0.000 | 0.000 | 0.000 | 0.000 | 0.000 | 0.004 | 0.000 | 0.000 | 0.002 | 0.000 | 0.000 | 129 | 5.13 |
| 16.4 | 0.000 | 0.000 | 0.000 | 0.000 | 0.001 | 0.000 | 0.000 | 0.000 | 0.000 | 0.000 | 0.000 | 0.000 | 0.000 | 26.8 | 0.593 |
| 16.6 | 0.000 | 0.001 | 0.000 | 0.000 | 0.028 | 0.000 | 0.000 | 0.001 | 0.000 | 0.000 | 0.000 | 0.000 | 0.000 | 109 | 2.46 |
| 16.8 | 0.001 | 0.004 | 0.002 | 0.001 | 0.196 | 0.000 | 0.000 | 0.012 | 0.001 | 0.001 | 0.004 | 0.002 | 0.001 | 271 | 6.26 |
| 17.0 | 0.003 | 0.008 | 0.004 | 0.001 | 0.407 | 0.001 | 0.000 | 0.033 | 0.001 | 0.001 | 0.012 | 0.005 | 0.002 | 431 | 10.4 |
| 17.2 | 0.003 | 0.008 | 0.004 | 0.001 | 0.385 | 0.001 | 0.000 | 0.041 | 0.001 | 0.001 | 0.024 | 0.005 | 0.001 | 483 | 12.6 |
| 17.4 | 0.003 | 0.006 | 0.003 | 0.001 | 0.271 | 0.001 | 0.000 | 0.029 | 0.000 | 0.001 | 0.042 | 0.003 | 0.001 | 443 | 12.8 |
| 17.6 | 0.003 | 0.005 | 0.002 | 0.001 | 0.235 | 0.001 | 0.000 | 0.022 | 0.000 | 0.002 | 0.058 | 0.002 | 0.001 | 386 | 12.5 |
| 17.8 | 0.003 | 0.003 | 0.001 | 0.001 | 0.187 | 0.001 | 0.000 | 0.016 | 0.000 | 0.001 | 0.057 | 0.001 | 0.000 | 348 | 12.3 |
| 18.0 | 0.002 | 0.003 | 0.001 | 0.000 | 0.164 | 0.001 | 0.000 | 0.013 | 0.000 | 0.001 | 0.061 | 0.001 | 0.000 | 359 | 13.6 |
| 18.2 | 0.002 | 0.004 | 0.002 | 0.000 | 0.227 | 0.002 | 0.000 | 0.015 | 0.000 | 0.001 | 0.101 | 0.001 | 0.001 | 428 | 17 |
| 18.4 | 0.003 | 0.005 | 0.002 | 0.001 | 0.304 | 0.003 | 0.001 | 0.018 | 0.000 | 0.001 | 0.147 | 0.001 | 0.001 | 471 | 19.2 |
| 18.6 | 0.003 | 0.004 | 0.001 | 0.000 | 0.232 | 0.002 | 0.000 | 0.012 | 0.000 | 0.000 | 0.119 | 0.000 | 0.000 | 392 | 16.2 |
| 18.8 | 0.001 | 0.001 | 0.000 | 0.000 | 0.096 | 0.001 | 0.000 | 0.005 | 0.000 | 0.000 | 0.052 | 0.000 | 0.000 | 227 | 9.51 |
| 19.0 | 0.000 | 0.000 | 0.000 | 0.000 | 0.013 | 0.000 | 0.000 | 0.001 | 0.000 | 0.000 | 0.007 | 0.000 | 0.000 | 86.5 | 3.66 |
| 19.2 | 0.000 | 0.000 | 0.000 | 0.000 | 0.000 | 0.000 | 0.000 | 0.000 | 0.000 | 0.000 | 0.000 | 0.000 | 0.000 | 20.5 | 0.871 |
| 33.0 | 0.000 | 0.000 | 0.000 | 0.000 | 0.000 | 0.000 | 0.002 | 0.000 | 0.000 | 0.000 | 0.000 | 0.000 | 0.000 | 91.6 | 5.75 |
| 33.2 | 0.000 | 0.000 | 0.000 | 0.000 | 0.000 | 0.000 | 0.065 | 0.000 | 0.000 | 0.000 | 0.000 | 0.000 | 0.000 | 332 | 20.8 |
| 33.4 | 0.000 | 0.000 | 0.000 | 0.000 | 0.000 | 0.000 | 0.450 | 0.000 | 0.000 | 0.000 | 0.000 | 0.000 | 0.000 | 653 | 41 |
| 33.6 | 0.000 | 0.000 | 0.000 | 0.000 | 0.000 | 0.000 | 0.538 | 0.000 | 0.000 | 0.000 | 0.000 | 0.000 | 0.000 | 696 | 43.6 |
| 33.8 | 0.000 | 0.000 | 0.000 | 0.000 | 0.000 | 0.000 | 0.112 | 0.000 | 0.000 | 0.000 | 0.000 | 0.000 | 0.000 | 408 | 25.6 |
| 34.0 | 0.000 | 0.000 | 0.000 | 0.000 | 0.000 | 0.000 | 0.004 | 0.000 | 0.000 | 0.000 | 0.000 | 0.000 | 0.000 | 181 | 11.4 |

The peaks at 1.5 keV are below. A peak's place in LAK is the energy that has the same share of the electrons above it.

| Phase | Binding energy (eV) | In LAK (eV) | Height (b/eV per atom) | Made of |
| --- | --- | --- | --- | --- |
| F1-1 | 0.9 ± <0.1 | 0.9 | 258 | Th f 39%, Th p 26%, O p 21% |
| F1-1 | 13.4 ± 0.1 | 13.5 | 521 | Th p 64%, O s 24%, Sr p 11% |
| F1-1 | 14.9 ± 0.2 | 15.1 | 1600 | Sr p 81%, Th p 17% |
| F1-1 | 17.2 ± 0.4 | 17.6 | 483 | O s 77%, Sr p 12% |
| F1-1 | 18.4 ± 0.2 | 18.6 | 471 | O s 57%, Th p 36% |
| F1-1 | 33.5 ± 0.3 | 33.8 | 727 | Sr s 100% |

## ThO2, a competing phase

In r²SCAN, on a 8×8×8 mesh, the highest filled level is at 4.9495 eV. The settings and the last cycles are below, and then, as a sample of VASP's projections, those of the highest filled band at the first k-point. The atoms are 2 O, 1 Th, in that order.

```
ENCUT = 500
ISMEAR = 0
SIGMA = 0.03
METAGGA = R2SCAN
LORBIT = 1
RWIGS = 0.85 1.45

       N       E                     dE             d eps       ncg     rms          rms(c)
DAV:   6    -0.981176083410E+02    0.58418E-05   -0.11595E-04  1664   0.113E-01    0.270E-02
DAV:   7    -0.981176108242E+02   -0.24832E-05   -0.27187E-05  2088   0.384E-02
   1 F= -.98117611E+02 E0= -.98117611E+02  d E =-.669881E-24

band    12 # energy    4.28168350 # occ.  2.00000000
ion      s     py     pz     px    dxy    dyz    dz2    dxz  x2-y2  fy3x2   fxyz   fyz2    fz3   fxz2   fzx2    fx3    tot
    1  0.000  0.151  0.000  0.150  0.000  0.000  0.000  0.000  0.000  0.000  0.000  0.000  0.000  0.000  0.000  0.000  0.301
    2  0.000  0.151  0.000  0.150  0.000  0.000  0.000  0.000  0.000  0.000  0.000  0.000  0.000  0.000  0.000  0.000  0.301
    3  0.000  0.008  0.000  0.008  0.000  0.000  0.000  0.000  0.000  0.030  0.000  0.018  0.000  0.018  0.000  0.030  0.112
tot    0.000  0.310  0.000  0.308  0.000  0.000  0.000  0.000  0.000  0.030  0.000  0.018  0.000  0.018  0.000  0.030  0.714
```

In LAK, on a 8×8×8 mesh, the highest filled level is at 5.1560 eV. The settings and the last cycles are below, and then, as a sample of VASP's projections, those of the highest filled band at the first k-point. The atoms are 2 O, 1 Th, in that order.

```
ENCUT = 500
ISMEAR = 0
SIGMA = 0.03
METAGGA = LAK
LORBIT = 1
RWIGS = 0.85 1.45

       N       E                     dE             d eps       ncg     rms          rms(c)
DAV:   7     0.291542222435E+02    0.46773E-05   -0.92021E-05  2160   0.707E-02    0.146E-02
DAV:   8     0.291542238402E+02    0.15967E-05   -0.11532E-05  1560   0.343E-02
   1 F= 0.29154224E+02 E0= 0.29154224E+02  d E =-.520236E-35

band    12 # energy    4.49472927 # occ.  2.00000000
ion      s     py     pz     px    dxy    dyz    dz2    dxz  x2-y2  fy3x2   fxyz   fyz2    fz3   fxz2   fzx2    fx3    tot
    1  0.000  0.013  0.274  0.013  0.000  0.000  0.000  0.000  0.000  0.000  0.000  0.000  0.000  0.000  0.000  0.000  0.301
    2  0.000  0.013  0.274  0.013  0.000  0.000  0.000  0.000  0.000  0.000  0.000  0.000  0.000  0.000  0.000  0.000  0.301
    3  0.000  0.001  0.016  0.001  0.000  0.000  0.000  0.000  0.000  0.003  0.000  0.002  0.087  0.002  0.000  0.003  0.112
tot    0.000  0.027  0.565  0.027  0.000  0.000  0.000  0.000  0.000  0.003  0.000  0.002  0.087  0.002  0.000  0.003  0.714
```

The filled states of r²SCAN, per eV and atom, summed from VASP's projections with a Gaussian of standard deviation 0.15 eV, and the two spectra in barns per eV and atom, are below. Rows with next to no filled states are left out.

| Binding energy (eV) | O s | O p | Th s | Th p | Th d | Th f | At 1.5 keV | At 6 keV |
| --- | --- | --- | --- | --- | --- | --- | --- | --- |
| -0.4 | 0.000 | 0.001 | 0.000 | 0.000 | 0.000 | 0.000 | 13.1 | 0.458 |
| -0.2 | 0.000 | 0.031 | 0.000 | 0.002 | 0.000 | 0.002 | 58.8 | 2.04 |
| 0.0 | 0.000 | 0.254 | 0.000 | 0.017 | 0.004 | 0.014 | 165 | 5.61 |
| 0.2 | 0.000 | 0.695 | 0.001 | 0.044 | 0.013 | 0.041 | 308 | 10.2 |
| 0.4 | 0.000 | 0.864 | 0.001 | 0.052 | 0.020 | 0.058 | 427 | 13.5 |
| 0.6 | 0.001 | 0.832 | 0.001 | 0.051 | 0.020 | 0.072 | 514 | 15.5 |
| 0.8 | 0.001 | 0.934 | 0.001 | 0.057 | 0.025 | 0.094 | 577 | 17 |
| 1.0 | 0.001 | 0.952 | 0.001 | 0.062 | 0.031 | 0.098 | 580 | 17.1 |
| 1.2 | 0.002 | 0.723 | 0.002 | 0.051 | 0.025 | 0.076 | 500 | 15.3 |
| 1.4 | 0.003 | 0.517 | 0.002 | 0.037 | 0.027 | 0.045 | 390 | 12.7 |
| 1.6 | 0.003 | 0.470 | 0.003 | 0.030 | 0.035 | 0.030 | 321 | 11.3 |
| 1.8 | 0.004 | 0.457 | 0.005 | 0.030 | 0.037 | 0.027 | 312 | 11.9 |
| 2.0 | 0.004 | 0.584 | 0.009 | 0.044 | 0.054 | 0.027 | 335 | 13.5 |
| 2.2 | 0.005 | 0.624 | 0.009 | 0.040 | 0.066 | 0.027 | 342 | 14 |
| 2.4 | 0.004 | 0.543 | 0.007 | 0.033 | 0.069 | 0.020 | 320 | 13.3 |
| 2.6 | 0.003 | 0.509 | 0.008 | 0.026 | 0.071 | 0.015 | 297 | 12.4 |
| 2.8 | 0.003 | 0.592 | 0.009 | 0.023 | 0.092 | 0.013 | 281 | 11.7 |
| 3.0 | 0.002 | 0.530 | 0.008 | 0.016 | 0.088 | 0.011 | 251 | 10.3 |
| 3.2 | 0.002 | 0.419 | 0.011 | 0.010 | 0.064 | 0.009 | 201 | 8.22 |
| 3.4 | 0.001 | 0.304 | 0.008 | 0.006 | 0.049 | 0.006 | 144 | 5.89 |
| 3.6 | 0.000 | 0.166 | 0.004 | 0.002 | 0.030 | 0.002 | 91.3 | 3.76 |
| 3.8 | 0.000 | 0.108 | 0.004 | 0.001 | 0.018 | 0.001 | 51.2 | 2.16 |
| 4.0 | 0.000 | 0.039 | 0.002 | 0.000 | 0.006 | 0.000 | 24.3 | 1.05 |
| 4.2 | 0.000 | 0.007 | 0.000 | 0.000 | 0.001 | 0.000 | 8.55 | 0.381 |
| 4.4 | 0.000 | 0.001 | 0.000 | 0.000 | 0.000 | 0.000 | 2.08 | 0.0952 |
| 11.4 | 0.002 | 0.000 | 0.000 | 0.003 | 0.000 | 0.000 | 21 | 1.27 |
| 11.6 | 0.009 | 0.000 | 0.000 | 0.019 | 0.000 | 0.000 | 60.9 | 3.7 |
| 11.8 | 0.033 | 0.000 | 0.000 | 0.069 | 0.000 | 0.000 | 120 | 7.34 |
| 12.0 | 0.039 | 0.001 | 0.000 | 0.085 | 0.000 | 0.000 | 192 | 11.7 |
| 12.2 | 0.052 | 0.002 | 0.000 | 0.116 | 0.001 | 0.001 | 312 | 19.1 |
| 12.4 | 0.120 | 0.006 | 0.001 | 0.264 | 0.001 | 0.001 | 495 | 30.2 |
| 12.6 | 0.169 | 0.010 | 0.001 | 0.365 | 0.002 | 0.002 | 648 | 39.6 |
| 12.8 | 0.172 | 0.011 | 0.001 | 0.386 | 0.002 | 0.002 | 683 | 42 |
| 13.0 | 0.129 | 0.009 | 0.001 | 0.319 | 0.002 | 0.001 | 603 | 37.6 |
| 13.2 | 0.091 | 0.007 | 0.001 | 0.245 | 0.002 | 0.001 | 487 | 30.8 |
| 13.4 | 0.055 | 0.005 | 0.001 | 0.172 | 0.001 | 0.000 | 431 | 27.8 |
| 13.6 | 0.085 | 0.009 | 0.001 | 0.278 | 0.003 | 0.000 | 463 | 30.3 |
| 13.8 | 0.082 | 0.009 | 0.001 | 0.297 | 0.002 | 0.000 | 516 | 34.4 |
| 14.0 | 0.063 | 0.009 | 0.000 | 0.278 | 0.002 | 0.000 | 602 | 41.3 |
| 14.2 | 0.069 | 0.013 | 0.000 | 0.465 | 0.002 | 0.001 | 806 | 57.3 |
| 14.4 | 0.055 | 0.019 | 0.000 | 0.716 | 0.001 | 0.001 | 1090 | 79.7 |
| 14.6 | 0.025 | 0.027 | 0.000 | 0.972 | 0.001 | 0.000 | 1310 | 97.5 |
| 14.8 | 0.008 | 0.034 | 0.000 | 1.041 | 0.001 | 0.000 | 1280 | 96.2 |
| 15.0 | 0.001 | 0.027 | 0.000 | 0.699 | 0.000 | 0.000 | 929 | 70.3 |
| 15.2 | 0.000 | 0.008 | 0.000 | 0.201 | 0.000 | 0.000 | 464 | 35.2 |
| 15.4 | 0.000 | 0.001 | 0.000 | 0.015 | 0.000 | 0.000 | 149 | 11.3 |
| 16.2 | 0.001 | 0.000 | 0.000 | 0.000 | 0.000 | 0.000 | 11.4 | 0.232 |
| 16.4 | 0.017 | 0.000 | 0.000 | 0.000 | 0.000 | 0.000 | 40.3 | 0.846 |
| 16.6 | 0.069 | 0.000 | 0.000 | 0.001 | 0.001 | 0.001 | 95.2 | 2.09 |
| 16.8 | 0.143 | 0.000 | 0.000 | 0.005 | 0.002 | 0.002 | 166 | 3.88 |
| 17.0 | 0.171 | 0.000 | 0.000 | 0.011 | 0.003 | 0.002 | 245 | 6.25 |
| 17.2 | 0.273 | 0.001 | 0.001 | 0.032 | 0.006 | 0.002 | 324 | 9.01 |
| 17.4 | 0.281 | 0.001 | 0.001 | 0.043 | 0.006 | 0.001 | 378 | 11.3 |
| 17.6 | 0.279 | 0.001 | 0.002 | 0.057 | 0.006 | 0.001 | 402 | 12.9 |
| 17.8 | 0.279 | 0.002 | 0.002 | 0.073 | 0.006 | 0.001 | 410 | 14.1 |
| 18.0 | 0.243 | 0.001 | 0.002 | 0.077 | 0.004 | 0.001 | 409 | 14.9 |
| 18.2 | 0.254 | 0.001 | 0.002 | 0.090 | 0.004 | 0.001 | 419 | 16 |
| 18.4 | 0.223 | 0.001 | 0.003 | 0.088 | 0.002 | 0.001 | 477 | 19 |
| 18.6 | 0.326 | 0.002 | 0.003 | 0.150 | 0.002 | 0.001 | 614 | 25.3 |
| 18.8 | 0.488 | 0.003 | 0.003 | 0.244 | 0.002 | 0.002 | 716 | 30 |
| 19.0 | 0.389 | 0.002 | 0.002 | 0.203 | 0.002 | 0.002 | 618 | 26.2 |
| 19.2 | 0.155 | 0.000 | 0.001 | 0.083 | 0.000 | 0.001 | 370 | 15.8 |
| 19.4 | 0.044 | 0.000 | 0.000 | 0.024 | 0.000 | 0.000 | 156 | 6.67 |
| 19.6 | 0.005 | 0.000 | 0.000 | 0.003 | 0.000 | 0.000 | 46.3 | 1.99 |

The peaks at 1.5 keV are below. A peak's place in LAK is the energy that has the same share of the electrons above it.

| Phase | Binding energy (eV) | In LAK (eV) | Height (b/eV per atom) | Made of |
| --- | --- | --- | --- | --- |
| ThO2 | 0.9 ± <0.1 | 0.9 | 590 | Th f 56%, Th p 25%, O p 12% |
| ThO2 | 2.1 ± <0.1 | 2.1 | 342 | Th p 29%, Th f 29%, Th d 23%, O p 14% |
| ThO2 | 12.8 ± 0.1 | 12.9 | 683 | Th p 74%, O s 24% |
| ThO2 | 14.7 ± 0.1 | 14.6 | 1330 | Th p 98% |
| ThO2 | 18.8 ± 0.3 | 19.1 | 716 | O s 59%, Th p 39% |

## Li2O, a competing phase

In r²SCAN, on a 10×10×10 mesh, the highest filled level is at 0.8292 eV. The settings and the last cycles are below, and then, as a sample of VASP's projections, those of the highest filled band at the first k-point. The atoms are 2 Li, 1 O, in that order.

```
ENCUT = 500
ISMEAR = 0
SIGMA = 0.03
METAGGA = R2SCAN
LORBIT = 1
RWIGS = 1.28 0.85

       N       E                     dE             d eps       ncg     rms          rms(c)
DAV:   6    -0.202586593947E+02   -0.83653E-05   -0.24249E-07  1248   0.314E-03    0.850E-04
DAV:   7    -0.202586618799E+02   -0.24852E-05   -0.27793E-08   864   0.185E-03
   1 F= -.20258662E+02 E0= -.20258662E+02  d E =-.441604E-46

band     6 # energy    0.82918918 # occ.  2.00000000
ion      s     py     pz     px    dxy    dyz    dz2    dxz  x2-y2    tot
    1  0.000  0.009  0.000  0.009  0.000  0.027  0.000  0.027  0.000  0.072
    2  0.000  0.009  0.000  0.009  0.000  0.027  0.000  0.027  0.000  0.072
    3  0.000  0.343  0.000  0.342  0.000  0.000  0.000  0.000  0.000  0.686
tot    0.000  0.361  0.000  0.359  0.000  0.054  0.000  0.055  0.000  0.829
```

In LAK, on a 10×10×10 mesh, the highest filled level is at 0.9544 eV. The settings and the last cycles are below, and then, as a sample of VASP's projections, those of the highest filled band at the first k-point. The atoms are 2 Li, 1 O, in that order.

```
ENCUT = 500
ISMEAR = 0
SIGMA = 0.03
METAGGA = LAK
LORBIT = 1
RWIGS = 1.28 0.85

       N       E                     dE             d eps       ncg     rms          rms(c)
DAV:   6    -0.189483333123E+02    0.37953E-04   -0.16173E-04  2256   0.963E-02    0.459E-03
DAV:   7    -0.189483358555E+02   -0.25432E-05   -0.11126E-06  1664   0.833E-03
   1 F= -.18948336E+02 E0= -.18948336E+02  d E =-.664858E-20

band     6 # energy    0.95437269 # occ.  2.00000000
ion      s     py     pz     px    dxy    dyz    dz2    dxz  x2-y2    tot
    1  0.000  0.006  0.006  0.006  0.018  0.018  0.000  0.018  0.000  0.072
    2  0.000  0.006  0.006  0.006  0.018  0.018  0.000  0.018  0.000  0.072
    3  0.000  0.229  0.226  0.229  0.000  0.000  0.000  0.000  0.000  0.683
tot    0.000  0.241  0.237  0.241  0.036  0.037  0.000  0.037  0.000  0.828
```

The filled states of r²SCAN, per eV and atom, summed from VASP's projections with a Gaussian of standard deviation 0.15 eV, and the two spectra in barns per eV and atom, are below. Rows with next to no filled states are left out.

| Binding energy (eV) | Li s | Li p | Li d | O s | O p | At 1.5 keV | At 6 keV |
| --- | --- | --- | --- | --- | --- | --- | --- |
| -0.4 | 0.000 | 0.000 | 0.000 | 0.000 | 0.001 | 1.02 | 0.00505 |
| -0.2 | 0.000 | 0.001 | 0.002 | 0.000 | 0.016 | 4.52 | 0.0225 |
| 0.0 | 0.000 | 0.010 | 0.016 | 0.000 | 0.112 | 13.1 | 0.0654 |
| 0.2 | 0.003 | 0.036 | 0.042 | 0.000 | 0.318 | 26.5 | 0.133 |
| 0.4 | 0.006 | 0.078 | 0.062 | 0.000 | 0.523 | 40.5 | 0.205 |
| 0.6 | 0.014 | 0.116 | 0.070 | 0.000 | 0.650 | 50.7 | 0.26 |
| 0.8 | 0.027 | 0.138 | 0.065 | 0.001 | 0.681 | 55.2 | 0.289 |
| 1.0 | 0.037 | 0.148 | 0.053 | 0.001 | 0.644 | 55.5 | 0.297 |
| 1.2 | 0.059 | 0.154 | 0.045 | 0.001 | 0.641 | 52.7 | 0.29 |
| 1.4 | 0.074 | 0.121 | 0.036 | 0.001 | 0.538 | 45.4 | 0.26 |
| 1.6 | 0.064 | 0.066 | 0.022 | 0.001 | 0.329 | 35.4 | 0.212 |
| 1.8 | 0.052 | 0.065 | 0.014 | 0.001 | 0.251 | 29 | 0.181 |
| 2.0 | 0.059 | 0.095 | 0.012 | 0.001 | 0.293 | 27.4 | 0.173 |
| 2.2 | 0.065 | 0.103 | 0.009 | 0.001 | 0.294 | 26.1 | 0.163 |
| 2.4 | 0.061 | 0.085 | 0.006 | 0.001 | 0.240 | 21.3 | 0.132 |
| 2.6 | 0.039 | 0.046 | 0.002 | 0.000 | 0.133 | 13.9 | 0.086 |
| 2.8 | 0.016 | 0.017 | 0.001 | 0.000 | 0.050 | 6.84 | 0.0423 |
| 3.0 | 0.002 | 0.002 | 0.000 | 0.000 | 0.007 | 2.4 | 0.0148 |
| 15.8 | 0.001 | 0.003 | 0.001 | 0.031 | 0.000 | 212 | 4.14 |
| 16.0 | 0.012 | 0.040 | 0.020 | 0.442 | 0.000 | 556 | 10.9 |
| 16.2 | 0.044 | 0.099 | 0.049 | 1.185 | 0.000 | 807 | 15.8 |
| 16.4 | 0.038 | 0.047 | 0.023 | 0.662 | 0.000 | 652 | 12.7 |
| 16.6 | 0.008 | 0.005 | 0.002 | 0.089 | 0.000 | 295 | 5.75 |
| 16.8 | 0.000 | 0.000 | 0.000 | 0.003 | 0.000 | 75.2 | 1.47 |

The peaks at 1.5 keV are below. A peak's place in LAK is the energy that has the same share of the electrons above it.

| Phase | Binding energy (eV) | In LAK (eV) | Height (b/eV per atom) | Made of |
| --- | --- | --- | --- | --- |
| Li2O | 0.9 ± <0.1 | 0.9 | 55.7 | O p 95% |
| Li2O | 16.2 ± 0.5 | 16.7 | 807 | O s 100% |

## SrO, a competing phase

In r²SCAN, on a 9×9×9 mesh, the highest filled level is at 3.2075 eV. The settings and the last cycles are below, and then, as a sample of VASP's projections, those of the highest filled band at the first k-point. The atoms are 1 O, 1 Sr, in that order.

```
ENCUT = 500
ISMEAR = 0
SIGMA = 0.03
METAGGA = R2SCAN
LORBIT = 1
RWIGS = 0.85 1.45

       N       E                     dE             d eps       ncg     rms          rms(c)
DAV:   5    -0.318033866771E+02    0.94322E-05   -0.16431E-04  1144   0.110E-01    0.140E-01
DAV:   6    -0.318033858344E+02    0.84273E-06   -0.10231E-05  1512   0.273E-02
   1 F= -.31803386E+02 E0= -.31803386E+02  d E =-.170224E-29

band     8 # energy    3.20747625 # occ.  2.00000000
ion      s     py     pz     px    dxy    dyz    dz2    dxz  x2-y2  fy3x2   fxyz   fyz2    fz3   fxz2   fzx2    fx3    tot
    1  0.000  0.358  0.296  0.003  0.000  0.000  0.000  0.000  0.000  0.000  0.000  0.000  0.000  0.000  0.000  0.000  0.657
    2  0.000  0.008  0.007  0.000  0.000  0.000  0.000  0.000  0.000  0.006  0.000  0.004  0.008  0.000  0.000  0.000  0.034
tot    0.000  0.366  0.303  0.003  0.000  0.000  0.000  0.000  0.000  0.006  0.000  0.004  0.008  0.000  0.000  0.000  0.691
```

In LAK, on a 9×9×9 mesh, the highest filled level is at 3.4313 eV. The settings and the last cycles are below, and then, as a sample of VASP's projections, those of the highest filled band at the first k-point. The atoms are 1 O, 1 Sr, in that order.

```
ENCUT = 500
ISMEAR = 0
SIGMA = 0.03
METAGGA = LAK
LORBIT = 1
RWIGS = 0.85 1.45

       N       E                     dE             d eps       ncg     rms          rms(c)
DAV:  12     0.443109710276E+01    0.20635E-05   -0.49753E-08   808   0.238E-03    0.586E-03
DAV:  13     0.443109765385E+01    0.55109E-06   -0.13517E-08   720   0.184E-03
   1 F= 0.44310977E+01 E0= 0.44310977E+01  d E =-.110970E-45

band     8 # energy    3.43129776 # occ.  2.00000000
ion      s     py     pz     px    dxy    dyz    dz2    dxz  x2-y2  fy3x2   fxyz   fyz2    fz3   fxz2   fzx2    fx3    tot
    1  0.000  0.219  0.218  0.219  0.000  0.000  0.000  0.000  0.000  0.000  0.000  0.000  0.000  0.000  0.000  0.000  0.657
    2  0.000  0.005  0.005  0.005  0.000  0.000  0.000  0.000  0.000  0.004  0.000  0.002  0.006  0.002  0.000  0.004  0.032
tot    0.000  0.224  0.223  0.224  0.000  0.000  0.000  0.000  0.000  0.004  0.000  0.002  0.006  0.002  0.000  0.004  0.689
```

The filled states of r²SCAN, per eV and atom, summed from VASP's projections with a Gaussian of standard deviation 0.15 eV, and the two spectra in barns per eV and atom, are below. Rows with next to no filled states are left out.

| Binding energy (eV) | O s | O p | Sr s | Sr p | Sr d | Sr f | At 1.5 keV | At 6 keV |
| --- | --- | --- | --- | --- | --- | --- | --- | --- |
| -0.4 | 0.000 | 0.001 | 0.000 | 0.000 | 0.000 | 0.000 | 6 | 0.112 |
| -0.2 | 0.000 | 0.033 | 0.000 | 0.001 | 0.000 | 0.001 | 30.1 | 0.575 |
| 0.0 | 0.000 | 0.294 | 0.000 | 0.015 | 0.006 | 0.006 | 96.1 | 1.88 |
| 0.2 | 0.000 | 0.923 | 0.001 | 0.056 | 0.030 | 0.014 | 203 | 4.04 |
| 0.4 | 0.001 | 1.438 | 0.002 | 0.105 | 0.067 | 0.015 | 295 | 5.86 |
| 0.6 | 0.001 | 1.406 | 0.004 | 0.091 | 0.097 | 0.011 | 315 | 6.05 |
| 0.8 | 0.001 | 1.280 | 0.008 | 0.053 | 0.124 | 0.008 | 273 | 5.03 |
| 1.0 | 0.001 | 1.026 | 0.014 | 0.027 | 0.111 | 0.006 | 215 | 4.04 |
| 1.2 | 0.001 | 0.670 | 0.023 | 0.019 | 0.063 | 0.004 | 167 | 3.62 |
| 1.4 | 0.001 | 0.540 | 0.032 | 0.015 | 0.045 | 0.003 | 132 | 3.41 |
| 1.6 | 0.001 | 0.407 | 0.030 | 0.010 | 0.035 | 0.002 | 98.9 | 2.84 |
| 1.8 | 0.000 | 0.212 | 0.018 | 0.004 | 0.019 | 0.001 | 61.9 | 1.89 |
| 2.0 | 0.000 | 0.079 | 0.008 | 0.001 | 0.008 | 0.000 | 30.2 | 0.959 |
| 2.2 | 0.000 | 0.015 | 0.002 | 0.000 | 0.002 | 0.000 | 10.9 | 0.358 |
| 2.4 | 0.000 | 0.001 | 0.000 | 0.000 | 0.000 | 0.000 | 2.76 | 0.0924 |
| 13.0 | 0.001 | 0.000 | 0.000 | 0.001 | 0.000 | 0.000 | 59.4 | 1.67 |
| 13.2 | 0.016 | 0.000 | 0.000 | 0.031 | 0.000 | 0.000 | 261 | 7.34 |
| 13.4 | 0.116 | 0.000 | 0.000 | 0.235 | 0.000 | 0.001 | 726 | 20.5 |
| 13.6 | 0.300 | 0.001 | 0.001 | 0.679 | 0.002 | 0.001 | 1330 | 37.6 |
| 13.8 | 0.358 | 0.002 | 0.001 | 0.937 | 0.003 | 0.001 | 1710 | 49 |
| 14.0 | 0.237 | 0.002 | 0.001 | 0.761 | 0.002 | 0.001 | 1930 | 56.3 |
| 14.2 | 0.097 | 0.003 | 0.000 | 0.947 | 0.001 | 0.000 | 2600 | 78 |
| 14.4 | 0.045 | 0.007 | 0.000 | 2.474 | 0.001 | 0.000 | 3720 | 113 |
| 14.6 | 0.024 | 0.012 | 0.000 | 2.968 | 0.001 | 0.000 | 4130 | 126 |
| 14.8 | 0.016 | 0.011 | 0.000 | 1.913 | 0.001 | 0.000 | 3290 | 100 |
| 15.0 | 0.012 | 0.007 | 0.000 | 0.928 | 0.001 | 0.000 | 1950 | 59.6 |
| 15.2 | 0.006 | 0.003 | 0.000 | 0.352 | 0.000 | 0.000 | 900 | 27.5 |
| 15.4 | 0.001 | 0.001 | 0.000 | 0.068 | 0.000 | 0.000 | 318 | 9.7 |
| 15.6 | 0.000 | 0.000 | 0.000 | 0.005 | 0.000 | 0.000 | 84.7 | 2.54 |
| 15.8 | 0.004 | 0.000 | 0.000 | 0.001 | 0.000 | 0.000 | 41.5 | 1.05 |
| 16.0 | 0.036 | 0.000 | 0.000 | 0.007 | 0.000 | 0.000 | 103 | 2.41 |
| 16.2 | 0.119 | 0.000 | 0.001 | 0.031 | 0.001 | 0.000 | 272 | 6.46 |
| 16.4 | 0.278 | 0.000 | 0.002 | 0.107 | 0.003 | 0.000 | 566 | 13.7 |
| 16.6 | 0.509 | 0.001 | 0.004 | 0.241 | 0.005 | 0.001 | 912 | 22.4 |
| 16.8 | 0.640 | 0.001 | 0.004 | 0.357 | 0.005 | 0.001 | 1110 | 27.6 |
| 17.0 | 0.532 | 0.000 | 0.002 | 0.335 | 0.003 | 0.001 | 995 | 25 |
| 17.2 | 0.258 | 0.000 | 0.001 | 0.179 | 0.001 | 0.001 | 638 | 16.1 |
| 17.4 | 0.061 | 0.000 | 0.000 | 0.045 | 0.000 | 0.000 | 282 | 7.15 |
| 17.6 | 0.005 | 0.000 | 0.000 | 0.004 | 0.000 | 0.000 | 82.2 | 2.09 |
| 32.6 | 0.000 | 0.000 | 0.001 | 0.000 | 0.000 | 0.000 | 189 | 11.9 |
| 32.8 | 0.000 | 0.000 | 0.081 | 0.000 | 0.000 | 0.000 | 859 | 53.9 |
| 33.0 | 0.000 | 0.000 | 1.039 | 0.000 | 0.000 | 0.000 | 2130 | 134 |
| 33.2 | 0.001 | 0.000 | 2.411 | 0.000 | 0.000 | 0.000 | 2890 | 181 |
| 33.4 | 0.001 | 0.000 | 1.059 | 0.000 | 0.000 | 0.000 | 2150 | 135 |
| 33.6 | 0.000 | 0.000 | 0.093 | 0.000 | 0.000 | 0.000 | 878 | 55.1 |
| 33.8 | 0.000 | 0.000 | 0.002 | 0.000 | 0.000 | 0.000 | 197 | 12.4 |

The peaks at 1.5 keV are below. A peak's place in LAK is the energy that has the same share of the electrons above it.

| Phase | Binding energy (eV) | In LAK (eV) | Height (b/eV per atom) | Made of |
| --- | --- | --- | --- | --- |
| SrO | 0.6 ± <0.1 | 0.6 | 315 | Sr p 50%, O p 34%, Sr d 13% |
| SrO | 14.6 ± 0.3 | 14.9 | 4130 | Sr p 99% |
| SrO | 16.8 ± 0.4 | 17.2 | 1110 | O s 53%, Sr p 47% |
| SrO | 33.2 ± 0.5 | 33.7 | 2890 | Sr s 100% |

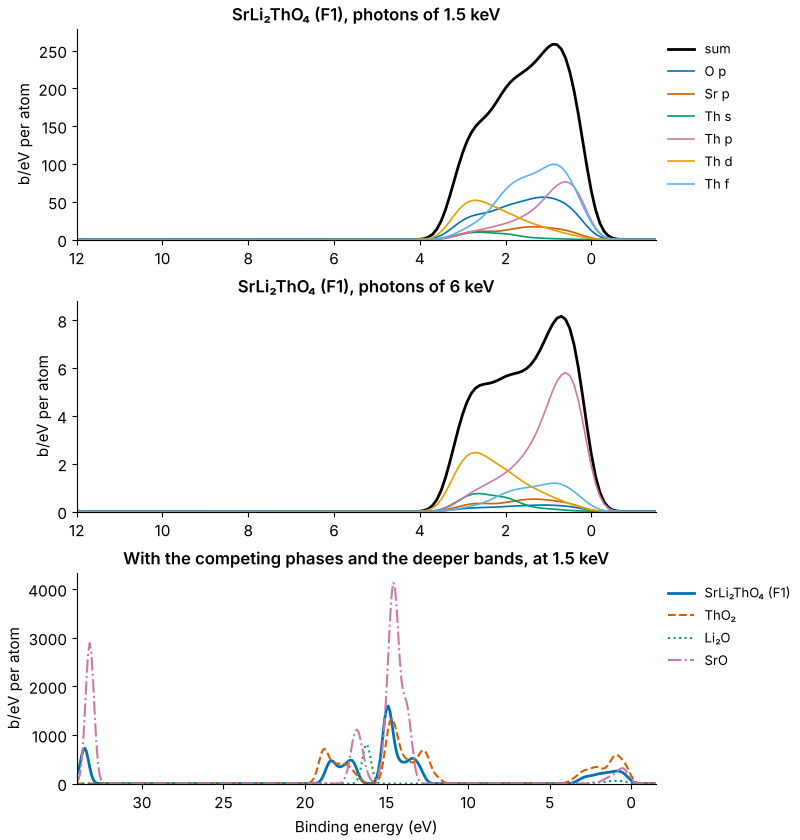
The valence photoemission of SrLi2ThO4 (F1) in r²SCAN without spin–orbit coupling, by orbital at two photon energies, and beside its competing phases. Each crystal's energies are counted from its own valence top, or Fermi level if it has no gap, and lines are drawn 0.6 eV wide. The first two panels are scaled to the upper band, so a deeper peak may run off them.

## Wall times

Each is the whole time from the start to the converged result. Like runs can differ several times over from one machine to another.

```
VASP, r²SCAN, valence states, SrLi2ThO4 (F1-1), 16 atoms, 500 eV, 5×5×5 k-points: 4.4 min on 16 virtual CPU cores (AMD EPYC)
VASP, LAK, valence states, SrLi2ThO4 (F1-1), 16 atoms, 500 eV, 5×5×5 k-points: 4.1 min on 16 virtual CPU cores (AMD EPYC)
VASP, r²SCAN, valence states, ThO2, 3 atoms, 500 eV, 8×8×8 k-points: 0.17 min on 16 virtual CPU cores (Intel(R) Xeon(R) Processor)
VASP, LAK, valence states, ThO2, 3 atoms, 500 eV, 8×8×8 k-points: 0.30 min on 16 virtual CPU cores (AMD EPYC)
VASP, r²SCAN, valence states, Li2O, 3 atoms, 500 eV, 10×10×10 k-points: 0.32 min on 16 virtual CPU cores (AMD EPYC)
VASP, LAK, valence states, Li2O, 3 atoms, 500 eV, 10×10×10 k-points: 0.17 min on 16 virtual CPU cores (AMD EPYC)
VASP, r²SCAN, valence states, SrO, 2 atoms, 500 eV, 9×9×9 k-points: 0.13 min on 16 virtual CPU cores (Intel(R) Xeon(R) Processor)
VASP, LAK, valence states, SrO, 2 atoms, 500 eV, 9×9×9 k-points: 1.1 min on 16 virtual CPU cores (Intel(R) Xeon(R) Processor @ 2.80GHz)
```
